# Local structure and the atoms' vibrations: Ca2Hf3Se8S24, polymorph S2

The nominal charges in Ca2Hf3Se8S24 are Ca +2, Hf +4, Se +4 and S -2.

The phonons here are calculated in the learned interatomic potential that was used for the structure search.

Total scattering and X-ray absorption fine structure see distances between atoms, blurred by vibration. Neighbours tend to move together, so the blur is less than their separate motions would give. For two atoms joined by the unit vector d, the mean square relative displacement is σ² = d·U₁·d + d·U₂·d − 2⟨(d·u₁)(d·u₂)⟩, where U is an atom's own mean square displacement and the last term is summed over all the phonons with their phases.

## Polymorph S2

The phonons are the learned potential's, from a supercell of 1813 atoms and a mesh of 10×10×6 wave vectors. Distances are those of its static structure, with no thermal expansion.

### Near contacts

Each row is a set of contacts that symmetry makes equal, in the first shell of its two elements. Two elements are listed if their shortest distance is within 1.25 times the larger of their nearest-neighbour distances. A shell ends at the widest gap in their distances that begins within 1.35 times the shortest. σ² is in Å². The last column is the share of the two atoms' separate motion at 300 K that their moving together removes.

| Pair | Length (Å) | In the primitive cell | σ² at 20 K | σ² at 100 K | σ² at 200 K | σ² at 300 K | σ² at 450 K | σ² at 600 K | Correlation |
| --- | --- | --- | --- | --- | --- | --- | --- | --- | --- |
| S–S | 2.015 | 1 | 0.0021 | 0.0022 | 0.0023 | 0.0027 | 0.0034 | 0.0042 | 96% |
| S–S | 2.036 | 1 | 0.0022 | 0.0022 | 0.0024 | 0.0027 | 0.0035 | 0.0043 | 95% |
| S–S | 2.046 | 1 | 0.0020 | 0.0020 | 0.0021 | 0.0024 | 0.0029 | 0.0036 | 95% |
| S–S | 2.059 | 1 | 0.0021 | 0.0021 | 0.0022 | 0.0025 | 0.0032 | 0.0039 | 95% |
| S–S | 2.071 | 1 | 0.0022 | 0.0022 | 0.0023 | 0.0027 | 0.0034 | 0.0042 | 93% |
| S–S | 2.075 | 1 | 0.0024 | 0.0024 | 0.0026 | 0.0031 | 0.0040 | 0.0051 | 93% |
| S–S | 2.089 | 1 | 0.0020 | 0.0020 | 0.0022 | 0.0025 | 0.0031 | 0.0038 | 93% |
| S–S | 2.093 | 1 | 0.0022 | 0.0022 | 0.0024 | 0.0028 | 0.0035 | 0.0044 | 93% |
| S–S | 2.095 | 1 | 0.0021 | 0.0021 | 0.0022 | 0.0025 | 0.0032 | 0.0040 | 96% |
| S–S | 2.101 | 1 | 0.0026 | 0.0027 | 0.0030 | 0.0036 | 0.0048 | 0.0060 | 95% |
| S–S | 2.107 | 1 | 0.0022 | 0.0022 | 0.0024 | 0.0027 | 0.0035 | 0.0043 | 92% |
| S–S | 2.135 | 1 | 0.0025 | 0.0025 | 0.0028 | 0.0034 | 0.0044 | 0.0056 | 90% |
| Ca–S | 2.737 | 1 | 0.0035 | 0.0038 | 0.0050 | 0.0067 | 0.0094 | 0.0122 | 81% |
| Ca–S | 2.741 | 1 | 0.0036 | 0.0039 | 0.0052 | 0.0070 | 0.0099 | 0.0129 | 79% |
| Ca–S | 2.774 | 1 | 0.0036 | 0.0042 | 0.0058 | 0.0079 | 0.0112 | 0.0146 | 67% |
| Ca–S | 2.793 | 1 | 0.0037 | 0.0044 | 0.0064 | 0.0087 | 0.0125 | 0.0164 | 75% |
| Ca–S | 2.798 | 1 | 0.0039 | 0.0045 | 0.0063 | 0.0086 | 0.0122 | 0.0160 | 71% |
| Ca–S | 2.812 | 1 | 0.0044 | 0.0051 | 0.0074 | 0.0103 | 0.0148 | 0.0194 | 81% |
| Ca–S | 2.812 | 1 | 0.0039 | 0.0045 | 0.0064 | 0.0087 | 0.0125 | 0.0164 | 68% |
| Ca–S | 2.836 | 1 | 0.0044 | 0.0051 | 0.0075 | 0.0103 | 0.0149 | 0.0195 | 66% |
| Ca–S | 2.907 | 1 | 0.0045 | 0.0054 | 0.0080 | 0.0112 | 0.0161 | 0.0212 | 65% |
| Ca–S | 3.001 | 1 | 0.0056 | 0.0075 | 0.0121 | 0.0173 | 0.0253 | 0.0335 | 57% |
| Ca–S | 3.013 | 1 | 0.0056 | 0.0076 | 0.0123 | 0.0175 | 0.0256 | 0.0338 | 55% |
| Ca–S | 3.131 | 1 | 0.0059 | 0.0090 | 0.0151 | 0.0218 | 0.0321 | 0.0425 | 50% |
| Ca–S | 3.131 | 1 | 0.0061 | 0.0091 | 0.0153 | 0.0220 | 0.0324 | 0.0429 | 49% |
| Ca–S | 3.172 | 1 | 0.0072 | 0.0121 | 0.0212 | 0.0309 | 0.0457 | 0.0607 | 24% |
| Ca–S | 3.272 | 1 | 0.0059 | 0.0095 | 0.0163 | 0.0236 | 0.0348 | 0.0462 | 38% |
| Se–S | 2.161 | 1 | 0.0017 | 0.0017 | 0.0019 | 0.0022 | 0.0029 | 0.0037 | 96% |
| Se–S | 2.171 | 1 | 0.0019 | 0.0020 | 0.0022 | 0.0027 | 0.0037 | 0.0047 | 95% |
| Se–S | 2.195 | 1 | 0.0020 | 0.0021 | 0.0025 | 0.0031 | 0.0042 | 0.0054 | 95% |
| Se–S | 2.201 | 1 | 0.0020 | 0.0021 | 0.0026 | 0.0032 | 0.0043 | 0.0056 | 93% |
| Se–S | 2.230 | 1 | 0.0020 | 0.0021 | 0.0024 | 0.0030 | 0.0040 | 0.0051 | 92% |
| Se–S | 2.234 | 1 | 0.0020 | 0.0020 | 0.0023 | 0.0028 | 0.0038 | 0.0049 | 94% |
| Se–S | 2.288 | 1 | 0.0022 | 0.0023 | 0.0028 | 0.0036 | 0.0049 | 0.0064 | 94% |
| Se–S | 2.325 | 1 | 0.0027 | 0.0029 | 0.0038 | 0.0051 | 0.0072 | 0.0093 | 93% |
| Hf–S | 2.456 | 1 | 0.0019 | 0.0021 | 0.0026 | 0.0034 | 0.0048 | 0.0062 | 85% |
| Hf–S | 2.488 | 1 | 0.0020 | 0.0021 | 0.0026 | 0.0033 | 0.0046 | 0.0059 | 88% |
| Hf–S | 2.509 | 1 | 0.0021 | 0.0022 | 0.0027 | 0.0036 | 0.0049 | 0.0064 | 88% |
| Hf–S | 2.512 | 1 | 0.0021 | 0.0022 | 0.0027 | 0.0035 | 0.0049 | 0.0064 | 87% |
| Hf–S | 2.518 | 1 | 0.0022 | 0.0022 | 0.0028 | 0.0037 | 0.0052 | 0.0067 | 88% |
| Hf–S | 2.522 | 1 | 0.0022 | 0.0024 | 0.0032 | 0.0042 | 0.0060 | 0.0078 | 82% |
| Hf–S | 2.524 | 1 | 0.0021 | 0.0022 | 0.0028 | 0.0036 | 0.0051 | 0.0065 | 89% |
| Hf–S | 2.549 | 1 | 0.0021 | 0.0024 | 0.0031 | 0.0041 | 0.0058 | 0.0076 | 87% |
| Hf–S | 2.563 | 1 | 0.0022 | 0.0024 | 0.0030 | 0.0040 | 0.0056 | 0.0073 | 85% |
| Hf–S | 2.564 | 1 | 0.0022 | 0.0023 | 0.0029 | 0.0038 | 0.0053 | 0.0069 | 89% |
| Hf–S | 2.598 | 1 | 0.0024 | 0.0027 | 0.0036 | 0.0048 | 0.0068 | 0.0089 | 85% |
| Hf–S | 2.606 | 1 | 0.0024 | 0.0026 | 0.0034 | 0.0046 | 0.0065 | 0.0084 | 84% |
| Hf–S | 2.615 | 1 | 0.0024 | 0.0027 | 0.0036 | 0.0049 | 0.0069 | 0.0090 | 84% |
| Hf–S | 2.616 | 1 | 0.0025 | 0.0028 | 0.0038 | 0.0052 | 0.0073 | 0.0096 | 80% |
| Hf–S | 2.618 | 1 | 0.0026 | 0.0028 | 0.0039 | 0.0052 | 0.0074 | 0.0097 | 85% |
| Hf–S | 2.620 | 1 | 0.0024 | 0.0025 | 0.0034 | 0.0045 | 0.0064 | 0.0084 | 84% |
| Hf–S | 2.622 | 1 | 0.0025 | 0.0028 | 0.0038 | 0.0051 | 0.0073 | 0.0095 | 85% |
| Hf–S | 2.645 | 1 | 0.0028 | 0.0032 | 0.0046 | 0.0063 | 0.0091 | 0.0119 | 78% |
| Hf–S | 2.692 | 1 | 0.0028 | 0.0034 | 0.0049 | 0.0068 | 0.0098 | 0.0129 | 75% |
| Hf–S | 2.698 | 1 | 0.0027 | 0.0031 | 0.0044 | 0.0061 | 0.0087 | 0.0114 | 77% |
| Hf–S | 2.702 | 1 | 0.0028 | 0.0033 | 0.0049 | 0.0067 | 0.0097 | 0.0127 | 79% |
| Hf–S | 2.870 | 1 | 0.0038 | 0.0057 | 0.0096 | 0.0138 | 0.0202 | 0.0268 | 60% |
| Ca–Se | 3.149 | 1 | 0.0049 | 0.0082 | 0.0143 | 0.0208 | 0.0308 | 0.0408 | 50% |
| Se–Se | 2.311 | 1 | 0.0016 | 0.0017 | 0.0022 | 0.0029 | 0.0041 | 0.0054 | 96% |
| Se–Se | 2.352 | 1 | 0.0017 | 0.0019 | 0.0025 | 0.0033 | 0.0047 | 0.0062 | 96% |
| Se–Se | 2.371 | 1 | 0.0017 | 0.0019 | 0.0025 | 0.0034 | 0.0048 | 0.0063 | 95% |
| Se–Se | 2.389 | 1 | 0.0018 | 0.0020 | 0.0028 | 0.0039 | 0.0055 | 0.0072 | 96% |
| Hf–Se | 2.782 | 1 | 0.0018 | 0.0023 | 0.0036 | 0.0052 | 0.0076 | 0.0100 | 81% |

Where a shell is narrow, a measurement sees its thermal σ² and the static variance of its lengths added together. By kind, and split at any gap of over 0.2 Å, these are:

| Pair | Contacts in the primitive cell | Mean length (Å) | Static variance (Å²) | Thermal σ² at 20 K (Å²) | At 300 K | Range of lengths (Å) | Range of σ² at 300 K |
| --- | --- | --- | --- | --- | --- | --- | --- |
| S–S | 12 | 2.077 | 0.0010 | 0.0022 | 0.0028 | 2.015 to 2.135 | 0.0024 to 0.0036 |
| Ca–S | 15 | 2.929 | 0.0293 | 0.0048 | 0.0142 | 2.737 to 3.272 | 0.0067 to 0.0309 |
| Se–S | 8 | 2.226 | 0.0028 | 0.0021 | 0.0032 | 2.161 to 2.325 | 0.0022 to 0.0051 |
| Hf–S | 22 | 2.596 | 0.0081 | 0.0024 | 0.0051 | 2.456 to 2.870 | 0.0033 to 0.0138 |
| Ca–Se | 1 | 3.149 | 0.0000 | 0.0049 | 0.0208 | 3.149 to 3.149 | 0.0208 to 0.0208 |
| Se–Se | 4 | 2.356 | 0.0008 | 0.0017 | 0.0034 | 2.311 to 2.389 | 0.0029 to 0.0039 |
| Hf–Se | 1 | 2.782 | 0.0000 | 0.0018 | 0.0052 | 2.782 to 2.782 | 0.0052 to 0.0052 |

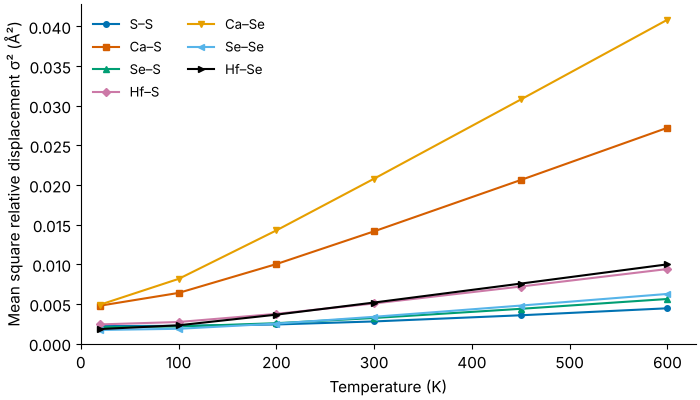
The mean σ² of each kind of near contact in S2. A stiff bond has a small value that rises slowly.

### Pair distribution

Every pair within 13.5 Å adds a Gaussian of variance σ² at its distance. With ρᵢⱼ(r) the pairs of two elements per Å and per atom, each counted from both of its atoms, ρ the atoms per Å³ and w an element's weight, G(r) = Σ wᵢ·wⱼ·ρᵢⱼ(r)/(⟨w⟩²·r) − 4πr·ρ. Here ρ = 1/24.870. For X-rays w is taken as the atomic number, and for neutrons it is the natural element's scattering length in pymatgen's table. At 300 K, in 1/Å²:

| r (Å) | X-rays | neutrons |
| --- | --- | --- |
| 1.20 | −0.61 | −0.61 |
| 1.30 | −0.66 | −0.66 |
| 1.40 | −0.71 | −0.71 |
| 1.50 | −0.76 | −0.76 |
| 1.60 | −0.81 | −0.81 |
| 1.70 | −0.86 | −0.86 |
| 1.80 | −0.91 | −0.91 |
| 1.90 | −0.95 | −0.95 |
| 2.00 | −0.60 | −0.61 |
| 2.10 | −0.03 | 0.01 |
| 2.20 | −0.01 | 0.29 |
| 2.30 | 0.09 | 0.74 |
| 2.40 | 0.25 | 0.61 |
| 2.50 | 1.63 | 0.53 |
| 2.60 | 1.93 | 0.63 |
| 2.70 | 0.67 | 0.05 |
| 2.80 | −0.17 | −0.32 |
| 2.90 | −0.82 | −0.79 |
| 3.00 | −0.98 | −0.89 |
| 3.10 | −0.89 | −0.76 |
| 3.20 | −0.77 | −0.61 |
| 3.30 | −0.59 | −0.41 |
| 3.40 | −0.12 | 0.01 |
| 3.50 | 0.99 | 0.76 |
| 3.60 | 1.35 | 1.18 |
| 3.70 | 0.57 | 0.95 |
| 3.80 | 0.32 | 0.79 |
| 3.90 | 0.40 | 0.69 |
| 4.00 | 0.44 | 0.55 |
| 4.10 | 0.11 | 0.20 |
| 4.20 | −0.41 | −0.27 |
| 4.30 | −0.80 | −0.61 |
| 4.40 | −0.92 | −0.70 |
| 4.50 | −0.78 | −0.57 |
| 4.60 | −0.54 | −0.37 |
| 4.70 | −0.30 | −0.18 |
| 4.80 | −0.13 | −0.09 |
| 4.90 | −0.05 | −0.09 |
| 5.00 | −0.04 | −0.10 |
| 5.10 | −0.09 | −0.12 |
| 5.20 | −0.11 | −0.14 |
| 5.30 | −0.17 | −0.18 |
| 5.40 | −0.24 | −0.21 |
| 5.50 | −0.18 | −0.15 |
| 5.60 | −0.01 | −0.03 |
| 5.70 | 0.09 | 0.06 |
| 5.80 | 0.07 | 0.08 |
| 5.90 | 0.05 | 0.10 |
| 6.00 | 0.10 | 0.17 |
| 6.10 | 0.16 | 0.22 |
| 6.20 | 0.12 | 0.19 |
| 6.30 | −0.01 | 0.07 |
| 6.40 | −0.27 | −0.16 |
| 6.50 | −0.51 | −0.38 |
| 6.60 | −0.53 | −0.42 |
| 6.70 | −0.37 | −0.30 |
| 6.80 | −0.13 | −0.11 |
| 6.90 | 0.06 | 0.03 |
| 7.00 | 0.11 | 0.03 |
| 7.10 | −0.03 | −0.09 |
| 7.20 | −0.15 | −0.17 |
| 7.30 | −0.02 | −0.10 |
| 7.40 | 0.13 | 0.03 |
| 7.50 | 0.23 | 0.12 |
| 7.60 | 0.32 | 0.17 |
| 7.70 | 0.33 | 0.17 |
| 7.80 | 0.22 | 0.13 |
| 7.90 | 0.20 | 0.14 |
| 8.00 | 0.40 | 0.26 |

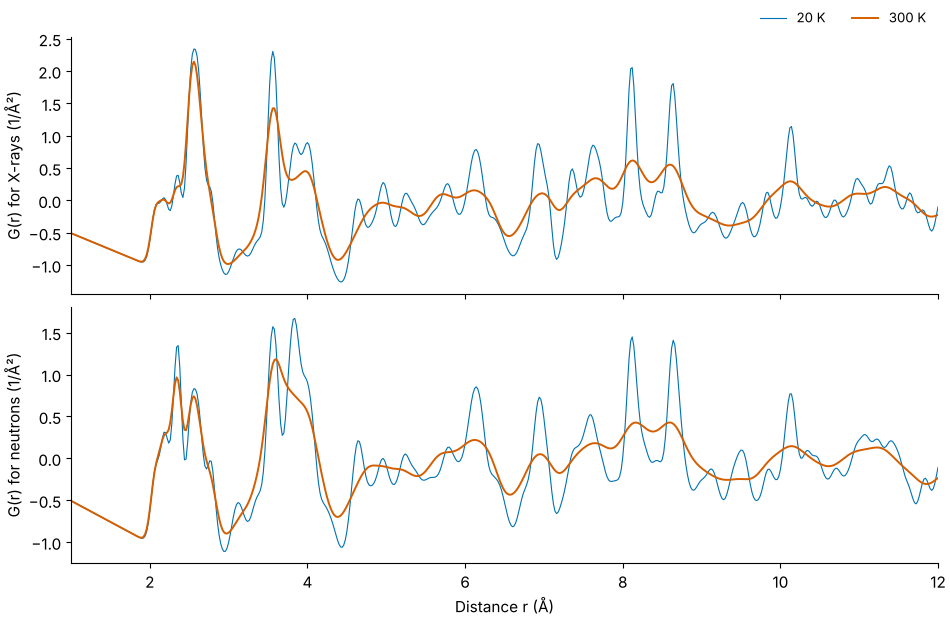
The reduced pair distribution function of S2 at 20 and 300 K, weighted for X-rays and for neutrons. The peaks' widths come from harmonic vibration alone, with no instrument's blur.

### Kinetic energies and isotopes

An atom's kinetic energy K is half of its share of every mode's energy, and its mean force constant is its mass times its mean square angular frequency. K exceeds the classical 3kT/2 by an amount that, when hot, goes as the force constant over the mass, so among one element's sites the stiffest draws the heavy isotopes most. Modes too soft to count elsewhere are given their classical energy here. For a nominal isotope one unit heavier than the element's mean mass m, whether or not it has one, ln β = (K/kT − 3/2)/(m + 1), to first order in the mass. For the first site below at 300 K that is (44.296/25.852 − 1.5)/(32.06 + 1) = 6.46×10⁻³. Between two phases at equilibrium the difference of their 1000 ln β is the vibrational part of the fractionation, per thousand. In the heaviest elements the nucleus's size matters more.

| Element | Atoms | Nearest neighbour (Å) | K at 20 K (meV) | K at 300 K | K at 600 K | Force constant (N/m) | 1000 ln β at 300 K | At 600 K |
| --- | --- | --- | --- | --- | --- | --- | --- | --- |
| S | 1 | 2.046 | 21.862 | 44.296 | 80.457 | 150 | 6.46 | 1.70 |
| S | 1 | 2.161 | 22.715 | 44.491 | 80.532 | 153 | 6.69 | 1.74 |
| S | 1 | 2.059 | 22.517 | 44.258 | 80.422 | 148 | 6.41 | 1.68 |
| S | 1 | 2.095 | 22.490 | 44.282 | 80.432 | 149 | 6.44 | 1.68 |
| S | 1 | 2.107 | 23.953 | 44.540 | 80.551 | 154 | 6.74 | 1.75 |
| S | 1 | 2.107 | 23.766 | 44.414 | 80.484 | 151 | 6.59 | 1.71 |
| S | 1 | 2.093 | 23.587 | 44.384 | 80.470 | 150 | 6.56 | 1.70 |
| S | 1 | 2.089 | 23.231 | 44.454 | 80.526 | 153 | 6.64 | 1.74 |
| S | 1 | 2.095 | 22.907 | 44.348 | 80.464 | 150 | 6.52 | 1.70 |
| S | 1 | 2.015 | 21.909 | 44.275 | 80.432 | 149 | 6.43 | 1.68 |
| S | 1 | 2.234 | 24.276 | 44.452 | 80.481 | 150 | 6.64 | 1.71 |
| S | 1 | 2.015 | 23.970 | 45.579 | 81.150 | 186 | 7.96 | 2.10 |
| S | 1 | 2.059 | 25.474 | 45.732 | 81.213 | 189 | 8.14 | 2.14 |
| S | 1 | 2.036 | 22.513 | 44.748 | 80.696 | 163 | 6.99 | 1.84 |
| S | 1 | 2.522 | 24.093 | 43.937 | 80.195 | 135 | 6.04 | 1.54 |
| S | 1 | 2.456 | 23.824 | 44.022 | 80.249 | 138 | 6.14 | 1.58 |
| S | 1 | 2.195 | 22.586 | 44.332 | 80.434 | 148 | 6.50 | 1.68 |
| S | 1 | 2.036 | 22.153 | 44.640 | 80.633 | 159 | 6.86 | 1.80 |
| S | 1 | 2.075 | 23.185 | 44.661 | 80.623 | 158 | 6.88 | 1.79 |
| S | 1 | 2.089 | 25.078 | 45.185 | 80.906 | 173 | 7.50 | 1.96 |
| S | 1 | 2.171 | 22.895 | 44.508 | 80.532 | 153 | 6.70 | 1.74 |
| S | 1 | 2.046 | 25.248 | 45.447 | 81.053 | 181 | 7.80 | 2.05 |
| S | 1 | 2.071 | 23.312 | 44.649 | 80.620 | 158 | 6.87 | 1.79 |
| S | 1 | 2.075 | 21.997 | 44.562 | 80.593 | 157 | 6.77 | 1.78 |
| Ca | 1 | 2.741 | 14.912 | 41.014 | 78.691 | 72 | 2.11 | 0.53 |
| Ca | 1 | 2.737 | 17.021 | 41.659 | 79.022 | 94 | 2.71 | 0.69 |
| Se | 1 | 2.311 | 12.810 | 40.777 | 78.573 | 128 | 0.97 | 0.25 |
| Se | 1 | 2.171 | 12.486 | 40.881 | 78.635 | 136 | 1.02 | 0.26 |
| Se | 1 | 2.230 | 12.781 | 41.021 | 78.712 | 146 | 1.09 | 0.28 |
| Se | 1 | 2.195 | 12.769 | 40.866 | 78.624 | 135 | 1.01 | 0.26 |
| Se | 1 | 2.311 | 12.703 | 40.770 | 78.569 | 128 | 0.96 | 0.25 |
| Se | 1 | 2.352 | 12.549 | 40.672 | 78.518 | 121 | 0.92 | 0.23 |
| Se | 1 | 2.161 | 14.074 | 41.338 | 78.876 | 167 | 1.24 | 0.32 |
| Se | 1 | 2.201 | 13.110 | 41.013 | 78.705 | 145 | 1.08 | 0.28 |
| Hf | 1 | 2.509 | 11.970 | 40.507 | 78.436 | 250 | 0.37 | 0.09 |
| Hf | 1 | 2.488 | 12.469 | 40.652 | 78.510 | 272 | 0.40 | 0.10 |
| Hf | 1 | 2.456 | 12.147 | 40.606 | 78.488 | 266 | 0.39 | 0.10 |

## Limits

As a test, six supercells were drawn from the harmonic phonons' own distribution of displacements, with zero-point motion. This is the rms force that the harmonic constants miss in them, as a share of the whole, at the first of 100, 300 and 600 K where it passes 40%. The test's supercell is smaller than the phonons', and has harmonic constants of its own. A large share need not shift an element's mean frequency much.

| T (K) | All atoms of S2 | S | Ca | Se | Hf |
| --- | --- | --- | --- | --- | --- |
| 600 | 39% | 39% | 41% | 42% | 33% |

The motion is harmonic, so the peaks are symmetric. These values have no error bar of their own. For Se in S2 42% of the rms force isn't harmonic at 600 K, so that element's motion is rough from there. No separate long-range electric term is added to the phonons, so the splitting of longitudinal from transverse optical modes is missing at Γ and rough near it.
